# Bound pairs of defects: Au5I4Cl, polymorph F1

The nominal charges in Au5I4Cl are Au +1, I -1 and Cl -1.

Defects of opposite charge attract, and two antisites that undo each other can sit side by side. So the cheapest neutral exchanges or pairs of vacancies were put in one cell and relaxed, the first on its chosen site and the second on the nearest site of its kind. A vacancy near its own interstitial wasn't tried. Such a pair may heal, but where it doesn't it can be much cheaper than the two apart. Such a cell is neutral, but its dipole still meets its images. That is taken away as for two point charges, of the size that the two have when apart, in the static permittivity, and half of it joins the error bar, taken at their nominal charges if those are larger.

The supercell of 80 atoms, the settings of VASP's r²SCAN+rVV10, the formation energy and the crystal's chemical potentials are those of the native point defects. There the perfect cell's energy was −2847.9350 eV, and HSE06's band edges gave E_v = 3.226 eV and a gap of 2.46 eV.

## The Cl-on-I antisite with the I-on-Cl antisite

The two sites are 4.04 Å apart in the perfect crystal. VASP printed this energy after each step of the relaxation, in eV, and then these last iterations.

```
   1 F= -.28470556E+04 E0= -.28470556E+04  d E =-.367302E-20
   1 F= -.28478791E+04 E0= -.28478791E+04  d E =-.284788E+04
   2 F= -.28479391E+04 E0= -.28479391E+04  d E =-.284794E+04
   3 F= -.28479477E+04 E0= -.28479477E+04  d E =-.284795E+04
   4 F= -.28479510E+04 E0= -.28479510E+04  d E =-.284795E+04
   5 F= -.28479530E+04 E0= -.28479530E+04  d E =-.284795E+04
   6 F= -.28479513E+04 E0= -.28479513E+04  d E =-.284795E+04
   7 F= -.28479543E+04 E0= -.28479543E+04  d E =-.284795E+04
   1 F= -.28479545E+04 E0= -.28479545E+04  d E =-.441735E-19

       N       E                     dE             d eps       ncg     rms          rms(c)
...
DAV:   2    -0.284801740476E+04    0.26228E+00   -0.13926E+00   756   0.211E+00    0.260E+00
DAV:   3    -0.284795147508E+04    0.65930E-01   -0.33026E-01   776   0.115E+00    0.132E+00
DAV:   4    -0.284795412651E+04   -0.26514E-02   -0.16105E-01   984   0.623E-01    0.812E-01
DAV:   5    -0.284795506123E+04   -0.93472E-03   -0.17456E-02   784   0.222E-01    0.710E-01
DAV:   6    -0.284795455818E+04    0.50306E-03   -0.37558E-03   936   0.906E-02    0.391E-01
DAV:   7    -0.284795447761E+04    0.80562E-04   -0.13047E-03   752   0.580E-02
   1 F= -.28479545E+04 E0= -.28479545E+04  d E =-.441735E-19

  free  energy   TOTEN  =     -2847.95447761 eV
  energy  without entropy=    -2847.95447761  energy(sigma->0) =    -2847.95447761
```

With the other k-point the same atoms gave this.

```
   1 F= -.28479977E+04 E0= -.28479977E+04  d E =-.493052E-14
```

Among the native defects, the two relaxed states gave these values.

| State | E_defect − E_perfect (eV) | Far atoms' constant (V) | E_corr (eV) | E_f against the pure elements, at E_F = 0 (eV) |
|---|---|---|---|---|
| Cl-on-I antisite at 0 | 18.051 | 0.000 | 0.000 | −0.34 |
| I-on-Cl antisite at 0 | −18.107 | 0.000 | 0.000 | 0.29 |

The pair's cell lies −2847.9545 − (−2847.9350) = −0.019 eV from the perfect one, and its largest force ended at 0.024 eV/Å. The relaxation and the second sampling of k took 20 min of wall time on 16 CPU cores. Far apart the two are cheapest at charges 0 and 0, where they cost (18.051) + (0.000) + (−18.107) + (0.000) = −0.056 eV, counting each one's difference and its correction. Their binding energy is −0.056 − (−0.019) = −0.04 ± 0.01 eV, where a positive value means that they attract. The error bar covers the k-points, the corrections and the three relaxations, and leaves out strain between images and the functional. An exchange adds and removes nothing, so the pair costs −0.02 eV under any conditions.

## The Au vacancy with the I vacancy

The two sites are 2.59 Å apart in the perfect crystal. VASP printed this energy after each step of the relaxation, in eV, and then these last iterations.

```
   1 F= -.27712694E+04 E0= -.27712694E+04  d E =-.121502E-18
   1 F= -.27714507E+04 E0= -.27714507E+04  d E =-.277145E+04
   2 F= -.27715257E+04 E0= -.27715257E+04  d E =-.277153E+04
   3 F= -.27715545E+04 E0= -.27715545E+04  d E =-.277155E+04
   4 F= -.27715679E+04 E0= -.27715679E+04  d E =-.277157E+04
   5 F= -.27715781E+04 E0= -.27715781E+04  d E =-.277158E+04
   6 F= -.27715826E+04 E0= -.27715826E+04  d E =-.277158E+04
   7 F= -.27715861E+04 E0= -.27715861E+04  d E =-.277159E+04
   8 F= -.27715889E+04 E0= -.27715889E+04  d E =-.277159E+04
   9 F= -.27715901E+04 E0= -.27715901E+04  d E =-.277159E+04
   1 F= -.27715910E+04 E0= -.27715910E+04  d E =-.557112E-11

       N       E                     dE             d eps       ncg     rms          rms(c)
DAV:   1    -0.277167401261E+04   -0.27717E+04   -0.35946E+00   752   0.303E+00    0.332E+00
DAV:   2    -0.277160763414E+04    0.66378E-01   -0.28728E-01   740   0.107E+00    0.976E-01
DAV:   3    -0.277159117712E+04    0.16457E-01   -0.79392E-02   776   0.570E-01    0.565E-01
DAV:   4    -0.277159091839E+04    0.25873E-03   -0.32112E-02   928   0.283E-01    0.306E-01
DAV:   5    -0.277159104023E+04   -0.12184E-03   -0.33160E-03   776   0.112E-01    0.246E-01
DAV:   6    -0.277159096567E+04    0.74558E-04   -0.40737E-04   464   0.342E-02
   1 F= -.27715910E+04 E0= -.27715910E+04  d E =-.557112E-11

  free  energy   TOTEN  =     -2771.59096567 eV
  energy  without entropy=    -2771.59096567  energy(sigma->0) =    -2771.59096567
```

With the other k-point the same atoms gave this.

```
   1 F= -.27716188E+04 E0= -.27716188E+04  d E =-.372223E-15
```

Among the native defects, the two relaxed states gave these values.

| State | E_defect − E_perfect (eV) | Far atoms' constant (V) | E_corr (eV) | E_f against the pure elements, at E_F = 0 (eV) |
|---|---|---|---|---|
| Au vacancy at −1 | 54.121 | 0.120 | 0.323 | 0.83 |
| I vacancy at +1 | 22.810 | 0.171 | 0.033 | 1.73 |

The pair's cell lies −2771.5910 − (−2847.9350) = 76.344 eV from the perfect one, and its largest force ended at 0.023 eV/Å. The relaxation and the second sampling of k took 27 min of wall time on 16 CPU cores. Far apart the two are cheapest at charges −1 and +1, where they cost (54.121) + (0.323) + (22.810) + (0.033) = 77.287 eV, counting each one's difference and its correction. Two such point charges attract by 0.722 eV among their images and by 0.713 eV alone, so +0.008 eV is added to the pair's cell. Their binding energy is 77.287 − (76.352) = 0.93 ± 0.07 eV, where a positive value means that they attract. The error bar covers the k-points, the corrections and the three relaxations, and leaves out strain between images and the functional. With the removed atoms returned to their reservoirs, the pair costs 1.54 eV when Cl-rich and 1.55 eV when Cl-poor.

At the undoped crystal's Fermi level at 600 K a lone defect can take another charge. In their lowest charges there, the two cost 2.40 eV when Cl-rich and 2.40 eV when Cl-poor, so against those the neutral pair is bound by 0.86 and 0.85 eV. A charged pair wasn't tried, and could bind more.

## The Au vacancy with the Cl vacancy

The two sites are 2.40 Å apart in the perfect crystal. VASP printed this energy after each step of the relaxation, in eV, and then these last iterations.

```
   1 F= -.27892420E+04 E0= -.27892420E+04  d E =-.443193E-14
   1 F= -.27893792E+04 E0= -.27893792E+04  d E =-.278938E+04
   2 F= -.27894479E+04 E0= -.27894479E+04  d E =-.278945E+04
   3 F= -.27894737E+04 E0= -.27894737E+04  d E =-.278947E+04
   4 F= -.27894854E+04 E0= -.27894854E+04  d E =-.278949E+04
   5 F= -.27894914E+04 E0= -.27894914E+04  d E =-.278949E+04
   6 F= -.27894936E+04 E0= -.27894936E+04  d E =-.278949E+04
   7 F= -.27894986E+04 E0= -.27894986E+04  d E =-.278950E+04
   8 F= -.27894991E+04 E0= -.27894991E+04  d E =-.278950E+04
   9 F= -.27895018E+04 E0= -.27895018E+04  d E =-.278950E+04
  10 F= -.27895005E+04 E0= -.27895005E+04  d E =-.278950E+04
  11 F= -.27895039E+04 E0= -.27895039E+04  d E =-.278950E+04
  12 F= -.27895054E+04 E0= -.27895054E+04  d E =-.278951E+04
  13 F= -.27895098E+04 E0= -.27895098E+04  d E =-.278951E+04
  14 F= -.27895182E+04 E0= -.27895182E+04  d E =-.278952E+04
  15 F= -.27894640E+04 E0= -.27894640E+04  d E =-.278946E+04
  16 F= -.27895290E+04 E0= -.27895290E+04  d E =-.278953E+04
  17 F= -.27895317E+04 E0= -.27895317E+04  d E =-.278953E+04
  18 F= -.27895352E+04 E0= -.27895352E+04  d E =-.278954E+04
  19 F= -.27895386E+04 E0= -.27895386E+04  d E =-.278954E+04
  20 F= -.27895394E+04 E0= -.27895394E+04  d E =-.278954E+04
  21 F= -.27895418E+04 E0= -.27895418E+04  d E =-.278954E+04
  22 F= -.27895439E+04 E0= -.27895439E+04  d E =-.278954E+04
   1 F= -.27895448E+04 E0= -.27895448E+04  d E =-.126042E-15

       N       E                     dE             d eps       ncg     rms          rms(c)
...
DAV:   2    -0.278957665099E+04    0.11000E+00   -0.46568E-01   740   0.142E+00    0.107E+00
DAV:   3    -0.278954830605E+04    0.28345E-01   -0.11976E-01   776   0.806E-01    0.753E-01
DAV:   4    -0.278954468779E+04    0.36183E-02   -0.55373E-02   872   0.443E-01    0.262E-01
DAV:   5    -0.278954518292E+04   -0.49514E-03   -0.97924E-03   800   0.160E-01    0.356E-01
DAV:   6    -0.278954499937E+04    0.18355E-03   -0.63611E-04   536   0.447E-02    0.259E-01
DAV:   7    -0.278954484664E+04    0.15273E-03   -0.54799E-04   496   0.366E-02
   1 F= -.27895448E+04 E0= -.27895448E+04  d E =-.126042E-15

  free  energy   TOTEN  =     -2789.54484664 eV
  energy  without entropy=    -2789.54484664  energy(sigma->0) =    -2789.54484664
```

With the other k-point the same atoms gave this.

```
   1 F= -.27895758E+04 E0= -.27895758E+04  d E =-.706511E-11
```

Among the native defects, the two relaxed states gave these values.

| State | E_defect − E_perfect (eV) | Far atoms' constant (V) | E_corr (eV) | E_f against the pure elements, at E_F = 0 (eV) |
|---|---|---|---|---|
| Au vacancy at −1 | 54.121 | 0.120 | 0.323 | 0.83 |
| Cl vacancy at +1 | 4.783 | 0.092 | 0.111 | 2.17 |

The pair's cell lies −2789.5449 − (−2847.9350) = 58.390 eV from the perfect one, and its largest force ended at 0.030 eV/Å. The relaxation and the second sampling of k took 34 min of wall time on 16 CPU cores. Far apart the two are cheapest at charges −1 and +1, where they cost (54.121) + (0.323) + (4.783) + (0.111) = 59.339 eV, counting each one's difference and its correction. Two such point charges attract by 0.784 eV among their images and by 0.777 eV alone, so +0.007 eV is added to the pair's cell. Their binding energy is 59.339 − (58.398) = 0.94 ± 0.08 eV, where a positive value means that they attract. The error bar covers the k-points, the corrections and the three relaxations, and leaves out strain between images and the functional. With the removed atoms returned to their reservoirs, the pair costs 1.66 eV when Cl-rich and 1.62 eV when Cl-poor.

At the undoped crystal's Fermi level at 600 K a lone defect can take another charge. In their lowest charges there, the two cost 2.49 eV when Cl-rich and 2.44 eV when Cl-poor, so against those the neutral pair is bound by 0.83 and 0.82 eV. A charged pair wasn't tried, and could bind more.

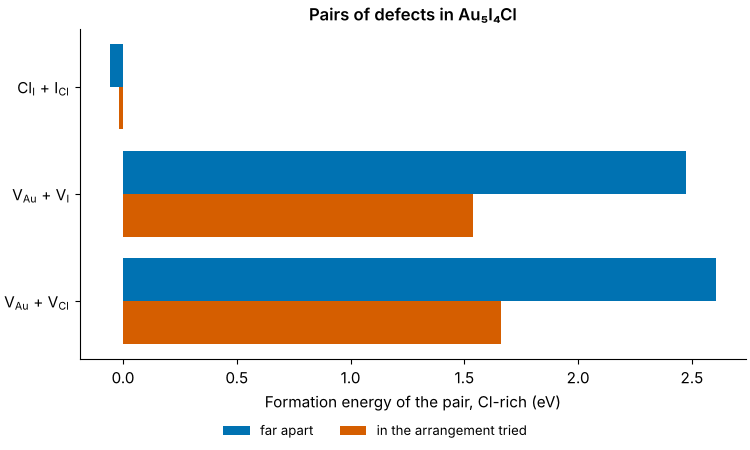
Each neutral pair's formation energy with its two defects far apart, and with the second on the nearest site of its kind to the first one's chosen site, which needn't be the closest pair in the crystal. The difference is their binding energy. A subscript is the site. The condition matters only to a pair of vacancies.

One arrangement of each pair was tried: the first defect on its chosen site, and the second on the nearest to that, which needn't be its own best. Another may bind more strongly.
